# Raman spectra of a single crystal: TaTlRuO5, polymorph S9

The nominal charges in TaTlRuO5 are Ta +5, Tl +1, Ru +4 and O -2.

The modes are from r²SCAN+rVV10 with a Hubbard U of 3.64 eV on Ru, and the response to a field from HSE06, in our DFT code. The log of the vibrations tells of the spins and the U.

A single crystal shows a mode's Raman tensor entry by entry. With the laser polarised along i and the analyser along j, a line's area goes as the square of the entry ij, summed over a degenerate mode's partners, times (ν₀ − ν)⁴ (n + 1)/ν, as in a powder. So turning the crystal sorts the lines by symmetry. The tensors are those calculated for the Raman spectrum, in the Cartesian axes of the relaxed cell, and are printed in its log.

The largest area is that of the mode at 295 cm⁻¹ (Ag) in the geometry xx, where the squared entry is 306.8482 Å⁴/amu. With that as 100, at 532 nm and 300 K, the areas are:

| cm⁻¹ | Symmetry | xx | yy | zz | yz | xz | xy |
| --- | --- | --- | --- | --- | --- | --- | --- |
| 40.0 | B1g | 0.0 | 0.0 | 0.0 | 0.0 | 0.0 | 0.7 |
| 44.1 | B3g | 0.0 | 0.0 | 0.0 | 3.0 | 0.0 | 0.0 |
| 47.2 | Ag | 14.4 | 0.0 | 4.1 | 0.0 | 0.0 | 0.0 |
| 63.7 | B2g | 0.0 | 0.0 | 0.0 | 0.0 | 0.2 | 0.0 |
| 70.5 | B1g | 0.0 | 0.0 | 0.0 | 0.0 | 0.0 | 0.0 |
| 78.3 | B2g | 0.0 | 0.0 | 0.0 | 0.0 | 0.6 | 0.0 |
| 78.3 | Ag | 2.7 | 8.8 | 0.4 | 0.0 | 0.0 | 0.0 |
| 91.7 | B3g | 0.0 | 0.0 | 0.0 | 5.6 | 0.0 | 0.0 |
| 100.5 | Ag | 2.4 | 4.6 | 1.9 | 0.0 | 0.0 | 0.0 |
| 116.0 | B2g | 0.0 | 0.0 | 0.0 | 0.0 | 9.3 | 0.0 |
| 124.4 | B1g | 0.0 | 0.0 | 0.0 | 0.0 | 0.0 | 1.5 |
| 136.2 | B3g | 0.0 | 0.0 | 0.0 | 0.0 | 0.0 | 0.0 |
| 146.7 | Ag | 0.0 | 0.1 | 0.6 | 0.0 | 0.0 | 0.0 |
| 168.2 | B2g | 0.0 | 0.0 | 0.0 | 0.0 | 5.6 | 0.0 |
| 199.4 | Ag | 0.5 | 0.0 | 0.6 | 0.0 | 0.0 | 0.0 |
| 215.9 | Ag | 16.8 | 0.4 | 0.2 | 0.0 | 0.0 | 0.0 |
| 236.8 | B2g | 0.0 | 0.0 | 0.0 | 0.0 | 0.2 | 0.0 |
| 270.8 | B2g | 0.0 | 0.0 | 0.0 | 0.0 | 0.4 | 0.0 |
| 285.9 | B3g | 0.0 | 0.0 | 0.0 | 26.1 | 0.0 | 0.0 |
| 291.5 | B2g | 0.0 | 0.0 | 0.0 | 0.0 | 10.9 | 0.0 |
| 295.3 | Ag | 100.0 | 28.0 | 25.2 | 0.0 | 0.0 | 0.0 |
| 321.6 | Ag | 4.8 | 7.2 | 3.5 | 0.0 | 0.0 | 0.0 |
| 325.0 | B2g | 0.0 | 0.0 | 0.0 | 0.0 | 0.6 | 0.0 |
| 327.6 | Ag | 8.4 | 2.1 | 0.3 | 0.0 | 0.0 | 0.0 |
| 332.3 | B1g | 0.0 | 0.0 | 0.0 | 0.0 | 0.0 | 1.6 |
| 412.4 | B2g | 0.0 | 0.0 | 0.0 | 0.0 | 1.6 | 0.0 |
| 419.7 | Ag | 0.0 | 3.6 | 18.3 | 0.0 | 0.0 | 0.0 |
| 427.6 | B3g | 0.0 | 0.0 | 0.0 | 1.0 | 0.0 | 0.0 |
| 432.5 | Ag | 0.3 | 43.9 | 85.5 | 0.0 | 0.0 | 0.0 |
| 434.4 | B1g | 0.0 | 0.0 | 0.0 | 0.0 | 0.0 | 0.7 |
| 437.5 | B2g | 0.0 | 0.0 | 0.0 | 0.0 | 4.0 | 0.0 |
| 461.6 | B2g | 0.0 | 0.0 | 0.0 | 0.0 | 0.0 | 0.0 |
| 483.0 | B3g | 0.0 | 0.0 | 0.0 | 0.4 | 0.0 | 0.0 |
| 490.7 | B1g | 0.0 | 0.0 | 0.0 | 0.0 | 0.0 | 1.6 |
| 496.3 | Ag | 0.0 | 0.0 | 0.8 | 0.0 | 0.0 | 0.0 |
| 515.6 | B1g | 0.0 | 0.0 | 0.0 | 0.0 | 0.0 | 0.3 |
| 524.2 | B3g | 0.0 | 0.0 | 0.0 | 0.0 | 0.0 | 0.0 |
| 549.7 | Ag | 0.7 | 0.1 | 0.0 | 0.0 | 0.0 | 0.0 |
| 554.1 | B2g | 0.0 | 0.0 | 0.0 | 0.0 | 0.3 | 0.0 |
| 595.3 | Ag | 7.2 | 0.4 | 0.3 | 0.0 | 0.0 | 0.0 |
| 605.5 | B2g | 0.0 | 0.0 | 0.0 | 0.0 | 2.9 | 0.0 |
| 641.2 | B2g | 0.0 | 0.0 | 0.0 | 0.0 | 0.3 | 0.0 |
| 641.3 | Ag | 27.1 | 4.3 | 16.5 | 0.0 | 0.0 | 0.0 |
| 644.0 | B1g | 0.0 | 0.0 | 0.0 | 0.0 | 0.0 | 3.2 |
| 647.0 | B3g | 0.0 | 0.0 | 0.0 | 0.9 | 0.0 | 0.0 |
| 708.9 | Ag | 20.0 | 1.7 | 4.6 | 0.0 | 0.0 | 0.0 |
| 721.5 | B2g | 0.0 | 0.0 | 0.0 | 0.0 | 0.0 | 0.0 |
| 769.3 | B2g | 0.0 | 0.0 | 0.0 | 0.0 | 26.5 | 0.0 |

The Raman tensors are static ones, which hold for a laser well below the crystal's electronic transitions. On its k-mesh, r²SCAN+rVV10+U gives a gap of 1.06 eV and a smallest direct gap of 1.38 eV. The HSE06 run for the field gives a gap of 0.96 eV on its own mesh. The laser's 2.33 eV is above every gap calculated here, so the crystal is likely to absorb the light and scatter it resonantly.

These gaps are only a guide to where absorption starts, since semilocal functionals tend to make gaps too small, a k-mesh can miss the band edges, and excitons are left out. The modes' frequencies and symmetries don't depend on the laser, but the strengths are those of scattering far from resonance, and a spectrum measured with this laser may have different ones.

A band gap doesn't give the energies of any transitions within the d shell of Ru, which can lie below it. One near the laser's energy could change the lines' strengths.

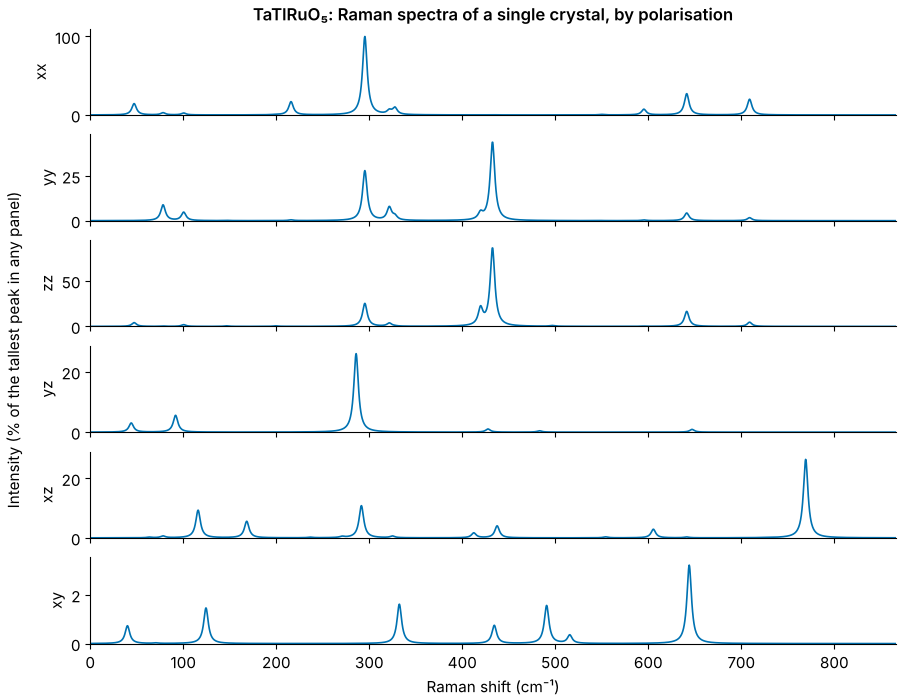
The Raman spectra of a single crystal of polymorph S9 of TaTlRuO5 at 532 nm and 300 K, with resonance left out. Each panel's two letters are the Cartesian axes along which the incoming and the scattered light are polarised, and each has its own scale. Lines are drawn 6 cm⁻¹ wide.
